# Piezoelectricity, polarisation and second harmonics: In3Ag3N4O16, polymorph S10

The nominal charges in In3Ag3N4O16 are In +3, Ag +1, N +5 and O -2.

## Strained cells

The point group 1 has no inversion centre, so a strain can polarise the crystal. The relaxed cell was strained in each of the six ways, in both senses, with the atoms held at their fractional places. Each cell gave its polarisation as a Berry phase, its stress and its forces, in r²SCAN+rVV10 in our DFT code, on a mesh of 10×4×4 k-points. Shears are engineering strains, and a positive stress is a tension. The phases are along the cell's three vectors, in cycles, and only their changes mean anything. For each cell our DFT code printed the axis, the mesh, and the electronic, ionic and total phases, and returned the stress in GPa, as xx, yy, zz, yz, xz and xy, and the forces in eV/Å:

```
strain xx +1%
b1 10×4×4 0.95348697 101.64940535 102.60289232
b2 10×4×4 -0.55884325 104.49380796 103.93496471
b3 10×4×4 0.43512344 103.97367478 104.40879822
stress 1.4731 0.8167 0.8539 -0.0349 -0.2750 0.0349
N1 0.01804 -0.03669 -0.02084
N2 0.00282 -0.01070 -0.02482
N3 -0.02212 -0.07388 0.03861
N4 0.03161 0.07700 -0.04511
O1 -0.09096 -0.01703 0.15753
O2 -0.00111 -0.08741 -0.03487
O3 -0.08582 -0.05369 0.12767
O4 0.00346 0.08852 0.03588
O5 0.03747 -0.04244 -0.05355
O6 0.02788 0.01385 -0.02521
O7 0.00422 -0.01665 -0.03459
O8 0.08351 0.06741 -0.08304
O9 -0.01489 -0.00305 0.00260
O10 0.06136 0.04406 -0.11342
O11 -0.00311 -0.08017 -0.10367
O12 -0.11923 0.06596 0.16646
O13 0.02524 -0.04369 -0.04019
O14 -0.00137 0.09624 0.09656
O15 -0.02989 0.03648 0.05340
O16 0.06653 0.00468 -0.11479
Ag1 0.00531 0.01125 0.00190
Ag2 0.00289 -0.01248 0.00601
Ag3 -0.00021 -0.01095 0.01333
In1 -0.00074 -0.17486 -0.05978
In2 0.00029 0.15579 0.05556
In3 -0.00118 0.00245 -0.00164

strain xx -1%
b1 10×4×4 0.95353709 101.64940535 102.60294245
b2 10×4×4 -0.56151054 104.49380796 103.93229742
b3 10×4×4 0.43430564 103.97367478 104.40798042
stress -1.5882 -0.8986 -0.9125 0.0273 0.2778 -0.0362
N1 -0.02192 0.04137 0.02630
N2 -0.00801 0.00947 0.02679
N3 0.01936 0.07802 -0.03672
N4 -0.03133 -0.07399 0.04809
O1 0.09414 0.01945 -0.16298
O2 0.00109 0.10054 0.03825
O3 0.08605 0.05485 -0.13362
O4 -0.00301 -0.09727 -0.03957
O5 -0.03423 0.04271 0.05345
O6 -0.03021 -0.01897 0.02683
O7 -0.00445 0.02053 0.03638
O8 -0.08252 -0.07174 0.08699
O9 0.01547 0.00335 -0.00193
O10 -0.06290 -0.04489 0.11821
O11 0.00539 0.09117 0.11815
O12 0.12404 -0.06866 -0.17769
O13 -0.02624 0.04280 0.03989
O14 -0.00031 -0.10997 -0.10540
O15 0.03275 -0.04078 -0.05498
O16 -0.06727 -0.00508 0.11664
Ag1 -0.00373 -0.01319 -0.00073
Ag2 -0.00340 0.01360 -0.00839
Ag3 -0.00146 0.01174 -0.01157
In1 -0.00014 0.18800 0.06471
In2 0.00117 -0.16787 -0.06834
In3 0.00167 -0.00521 0.00124

strain yy +1%
b1 10×4×4 0.95585187 101.64940535 102.60525722
b2 10×4×4 -0.56306631 104.49380796 103.93074165
b3 10×4×4 0.43251608 103.97367478 104.40619086
stress 0.8199 3.8465 0.9469 0.0487 -0.3041 0.1593
N1 -0.04338 0.18308 0.01339
N2 -0.09053 -0.09503 0.10983
N3 0.05767 0.15653 -0.09101
N4 -0.07401 -0.16501 0.09641
O1 -0.05931 0.04394 0.11019
O2 0.01247 0.14847 -0.00751
O3 -0.08598 -0.07954 0.11932
O4 -0.00468 -0.14316 0.00503
O5 0.11997 -0.64480 0.01416
O6 0.14217 0.61403 -0.07112
O7 -0.03525 -0.41155 -0.10595
O8 0.20342 0.45891 -0.09260
O9 -0.09053 -0.64811 0.06093
O10 0.06632 0.15103 -0.10865
O11 -0.00179 -0.03174 -0.02401
O12 -0.11663 0.16421 0.08353
O13 0.01609 -0.32005 -0.13269
O14 -0.00543 0.01071 0.04343
O15 -0.04012 0.30554 0.14604
O16 0.05617 0.26004 -0.14093
Ag1 -0.00548 0.01495 0.00616
Ag2 -0.00034 -0.00437 0.00151
Ag3 -0.01383 0.01681 0.00713
In1 0.00439 0.18671 0.01410
In2 -0.01004 -0.17261 -0.04440
In3 -0.00133 0.00101 -0.01229

strain yy -1%
b1 10×4×4 0.95109443 101.64940535 102.60049978
b2 10×4×4 -0.55726704 104.49380796 103.93654092
b3 10×4×4 0.43687957 103.97367478 104.41055435
stress -0.8955 -4.1756 -1.0250 -0.0497 0.3209 -0.1755
N1 0.05296 -0.22592 -0.01392
N2 0.09742 0.08862 -0.13026
N3 -0.07279 -0.19045 0.10980
N4 0.09063 0.19640 -0.11396
O1 0.06219 -0.04342 -0.11203
O2 -0.01435 -0.17509 0.00954
O3 0.08617 0.07769 -0.12190
O4 0.00577 0.17366 -0.00500
O5 -0.13036 0.70816 -0.01887
O6 -0.16029 -0.67282 0.07669
O7 0.03795 0.45264 0.12029
O8 -0.22093 -0.48958 0.10146
O9 0.10150 0.70819 -0.06411
O10 -0.06833 -0.15292 0.11165
O11 0.00418 0.02705 0.03236
O12 0.12391 -0.16643 -0.09141
O13 -0.01894 0.34266 0.14698
O14 0.00392 -0.00613 -0.04818
O15 0.04661 -0.32884 -0.16114
O16 -0.06083 -0.27127 0.14937
Ag1 0.00990 -0.01611 -0.00505
Ag2 -0.00002 0.00412 -0.00283
Ag3 0.01447 -0.02134 -0.00241
In1 -0.00593 -0.21687 -0.02375
In2 0.01323 0.20186 0.04474
In3 0.00197 -0.00384 0.01192

strain zz +1%
b1 10×4×4 0.95163188 101.64940535 102.60103724
b2 10×4×4 -0.55880294 104.49380796 103.93500502
b3 10×4×4 0.43611262 103.97367478 104.40978740
stress 0.8432 0.9417 2.1864 0.0268 -0.7623 0.0580
N1 0.04720 -0.14991 -0.02796
N2 0.08906 0.02260 -0.15007
N3 -0.04740 -0.09657 0.06160
N4 0.05899 0.07911 -0.08355
O1 -0.26618 0.04957 0.45946
O2 0.00589 -0.02754 -0.00420
O3 -0.22958 -0.01734 0.41856
O4 -0.00169 0.02308 0.01083
O5 0.00745 -0.04154 -0.01063
O6 0.05953 0.07138 0.01139
O7 0.06350 -0.11894 -0.18373
O8 0.10392 0.06647 -0.12582
O9 -0.03928 -0.08682 -0.02387
O10 0.20466 0.05537 -0.40175
O11 -0.01190 -0.00462 -0.06510
O12 -0.21797 0.06256 0.29649
O13 0.12058 -0.15158 -0.25747
O14 0.00320 0.00493 0.07656
O15 -0.13256 0.14703 0.29688
O16 0.17149 0.11659 -0.26122
Ag1 -0.00075 0.01205 0.00777
Ag2 0.00506 -0.01357 -0.02837
Ag3 0.01017 -0.01958 0.00596
In1 0.00148 -0.07886 -0.00419
In2 -0.00053 0.09656 -0.01098
In3 -0.00432 -0.00043 -0.00658

strain zz -1%
b1 10×4×4 0.95546971 101.64940535 102.60487506
b2 10×4×4 -0.56153695 104.49380796 103.93227101
b3 10×4×4 0.43330851 103.97367478 104.40698329
stress -0.9241 -1.0302 -2.3500 -0.0270 0.8182 -0.0609
N1 -0.05180 0.16573 0.02929
N2 -0.11011 -0.02448 0.17460
N3 0.05422 0.11441 -0.07259
N4 -0.07049 -0.08609 0.10179
O1 0.29290 -0.05013 -0.48832
O2 -0.00635 0.02943 0.00422
O3 0.25009 0.02057 -0.44877
O4 0.00209 -0.02096 -0.01139
O5 -0.00449 0.04188 0.00931
O6 -0.06341 -0.07299 -0.01961
O7 -0.06571 0.12757 0.18678
O8 -0.10649 -0.07187 0.12908
O9 0.04059 0.08413 0.03391
O10 -0.22491 -0.06209 0.43052
O11 0.01608 0.00004 0.06590
O12 0.23455 -0.06583 -0.31113
O13 -0.12947 0.15929 0.26734
O14 -0.00530 -0.00241 -0.07433
O15 0.14466 -0.16047 -0.31120
O16 -0.18384 -0.12555 0.26804
Ag1 0.00193 -0.01486 -0.00946
Ag2 -0.00682 0.01567 0.03223
Ag3 -0.01291 0.02035 -0.00318
In1 -0.00249 0.07897 0.00228
In2 0.00202 -0.09782 0.00842
In3 0.00550 -0.00252 0.00624

strain yz +2%
b1 10×4×4 0.94610620 101.64940535 102.59551156
b2 10×4×4 -0.56456962 104.49380796 103.92923834
b3 10×4×4 0.43794512 103.97367478 104.41161990
stress -0.0998 0.0304 -0.0087 1.8580 0.1437 -0.7080
N1 0.17810 -0.04252 -0.24927
N2 0.08920 0.30050 -0.06096
N3 0.06712 -0.32144 -0.19634
N4 -0.03370 0.35076 0.16437
O1 0.00843 0.24884 0.09140
O2 0.00556 -0.04776 0.01177
O3 0.10400 0.28738 -0.09224
O4 -0.00193 0.01589 -0.02247
O5 0.12887 0.11071 -0.19615
O6 -0.17187 -0.18819 0.23615
O7 0.11628 -0.29925 -0.29418
O8 -0.22467 -0.25651 0.25429
O9 0.15835 0.16758 -0.26062
O10 -0.11580 -0.26907 0.16369
O11 0.00402 -0.08883 0.02863
O12 -0.17625 0.27529 0.16890
O13 0.10894 -0.37679 -0.39730
O14 -0.00472 0.12520 -0.06808
O15 -0.12521 0.38017 0.37646
O16 -0.14900 -0.31770 0.28295
Ag1 0.00306 -0.00190 0.03615
Ag2 0.00632 0.01155 -0.03742
Ag3 0.02407 -0.03426 -0.02578
In1 0.00099 0.05573 -0.01357
In2 -0.00154 -0.07018 0.09284
In3 0.00139 -0.01523 0.00672

strain yz -2%
b1 10×4×4 0.96086312 101.64940535 102.61026848
b2 10×4×4 -0.55588029 104.49380796 103.93792767
b3 10×4×4 0.43169218 103.97367478 104.40536696
stress 0.0257 -0.1660 -0.1167 -1.8522 -0.1007 0.7027
N1 -0.17881 0.06937 0.23967
N2 -0.07848 -0.30820 0.03823
N3 -0.07995 0.35998 0.22566
N4 0.04527 -0.38001 -0.19310
O1 0.00554 -0.25256 -0.10610
O2 -0.00530 0.05244 -0.01196
O3 -0.09075 -0.27755 0.07636
O4 0.00198 -0.01525 0.02167
O5 -0.12973 -0.09736 0.19527
O6 0.15898 0.17259 -0.22911
O7 -0.12681 0.33134 0.31894
O8 0.20743 0.23786 -0.23724
O9 -0.15038 -0.15397 0.25652
O10 0.10282 0.25058 -0.14950
O11 -0.00075 0.08242 -0.01595
O12 0.19506 -0.28779 -0.18465
O13 -0.12401 0.41532 0.42618
O14 0.00262 -0.11507 0.05838
O15 0.14461 -0.42182 -0.40753
O16 0.13360 0.29081 -0.26250
Ag1 -0.00107 -0.00090 -0.03804
Ag2 -0.00662 -0.01119 0.03676
Ag3 -0.02510 0.03686 0.03009
In1 -0.00192 -0.04392 0.00574
In2 0.00253 0.05284 -0.08786
In3 -0.00072 0.01318 -0.00594

strain xz +2%
b1 10×4×4 0.95385817 101.64940535 102.60326352
b2 10×4×4 -0.56370904 104.49380796 103.93009892
b3 10×4×4 0.43240287 103.97367478 104.40607765
stress -0.5796 -0.6670 -1.6510 0.1286 1.5259 -0.0376
N1 -0.07815 0.19266 0.06312
N2 -0.10001 0.04477 0.18967
N3 0.09288 0.10787 -0.15696
N4 -0.11297 -0.08254 0.17317
O1 0.36637 0.01321 -0.58173
O2 -0.06641 0.01417 0.01180
O3 0.28386 0.09629 -0.54204
O4 0.06769 -0.00682 0.00140
O5 -0.07172 0.09714 0.03980
O6 -0.08674 -0.14172 0.14039
O7 -0.06287 0.10361 0.13313
O8 -0.18103 -0.17870 0.23229
O9 0.03185 0.12366 -0.08162
O10 -0.25261 -0.12093 0.48838
O11 -0.24931 0.01294 -0.00093
O12 0.39598 -0.16701 -0.47845
O13 -0.06835 0.12079 0.24450
O14 0.22364 -0.01712 -0.00252
O15 0.09713 -0.13292 -0.27830
O16 -0.24991 -0.12665 0.38556
Ag1 0.00874 0.00594 0.02478
Ag2 0.00531 0.00621 0.00957
Ag3 0.01151 0.03170 0.02757
In1 -0.15250 0.02103 -0.00783
In2 0.15195 -0.01679 -0.02027
In3 -0.00433 -0.00079 -0.01448

strain xz -2%
b1 10×4×4 0.95300290 101.64940535 102.60240825
b2 10×4×4 -0.55672218 104.49380796 103.93708578
b3 10×4×4 0.43691076 103.97367478 104.41058554
stress 0.5259 0.5829 1.5094 -0.1160 -1.4950 0.0343
N1 0.06242 -0.17064 -0.04609
N2 0.07965 -0.04407 -0.15809
N3 -0.08661 -0.08879 0.14212
N4 0.09872 0.07075 -0.14700
O1 -0.34356 -0.00940 0.53337
O2 0.06665 -0.01439 -0.00772
O3 -0.26975 -0.08723 0.50297
O4 -0.06740 0.01065 -0.00458
O5 0.07311 -0.09533 -0.03944
O6 0.08471 0.13619 -0.13807
O7 0.06448 -0.09728 -0.12886
O8 0.17665 0.16623 -0.22260
O9 -0.03149 -0.12328 0.08261
O10 0.24156 0.11151 -0.45377
O11 0.25224 -0.00931 0.01479
O12 -0.36911 0.15177 0.43386
O13 0.06660 -0.11330 -0.23668
O14 -0.22597 0.01221 -0.00420
O15 -0.09278 0.11946 0.26466
O16 0.23999 0.11880 -0.36321
Ag1 -0.00779 -0.00603 -0.02028
Ag2 -0.00580 -0.00397 -0.01104
Ag3 -0.01259 -0.02868 -0.02498
In1 0.15173 -0.01554 0.00400
In2 -0.15033 0.01039 0.01532
In3 0.00469 -0.00070 0.01291

strain xy +2%
b1 10×4×4 0.95916335 101.64940535 102.60856870
b2 10×4×4 -0.55640950 104.49380796 103.93739846
b3 10×4×4 0.43110062 103.97367478 104.40477540
stress 0.0198 0.2640 0.0754 -0.7038 -0.0326 1.4049
N1 -0.13649 -0.06143 0.18862
N2 -0.03785 -0.19073 0.04552
N3 -0.06078 0.19572 0.11860
N4 0.04999 -0.20114 -0.10920
O1 -0.04128 -0.13640 -0.00308
O2 -0.07087 0.04082 0.00776
O3 -0.09332 -0.17502 0.11280
O4 0.05974 -0.02058 0.00794
O5 -0.12276 0.23140 0.13746
O6 0.12011 0.30985 -0.14780
O7 -0.07911 -0.02991 0.13810
O8 0.18210 0.41078 -0.19169
O9 -0.08826 -0.22474 0.14042
O10 0.07015 0.14768 -0.11366
O11 -0.18974 0.00549 0.02146
O12 0.17895 -0.27589 -0.19305
O13 -0.07069 0.08081 0.14970
O14 0.22845 -0.01705 0.00266
O15 0.07144 -0.13832 -0.15434
O16 0.06591 0.12135 -0.15257
Ag1 0.00811 -0.03914 0.00545
Ag2 -0.01160 -0.01299 0.00750
Ag3 -0.00728 -0.01006 0.02976
In1 -0.31744 0.03011 -0.02154
In2 0.28235 -0.04304 -0.01523
In3 0.01020 0.00242 -0.01159

strain xy -2%
b1 10×4×4 0.94774674 101.64940535 102.59715209
b2 10×4×4 -0.56405293 104.49380796 103.92975503
b3 10×4×4 0.43834264 103.97367478 104.41201742
stress -0.1225 -0.4049 -0.1625 0.7063 0.0384 -1.4063
N1 0.13498 0.06927 -0.18877
N2 0.04172 0.20881 -0.05767
N3 0.06144 -0.18608 -0.11223
N4 -0.05012 0.20949 0.10370
O1 0.04431 0.13671 -0.00318
O2 0.07120 -0.02031 -0.00327
O3 0.09540 0.17993 -0.12435
O4 -0.05919 0.00394 -0.01316
O5 0.12324 -0.21949 -0.13231
O6 -0.12348 -0.32423 0.15718
O7 0.07809 0.03303 -0.13497
O8 -0.19270 -0.43340 0.20870
O9 0.08714 0.22669 -0.14257
O10 -0.07212 -0.15384 0.12369
O11 0.19246 0.00471 -0.00631
O12 -0.17074 0.26569 0.17735
O13 0.06897 -0.08411 -0.14606
O14 -0.23002 0.00383 -0.01186
O15 -0.06947 0.13502 0.14763
O16 -0.07038 -0.12370 0.15956
Ag1 -0.00607 0.03566 -0.00616
Ag2 0.01138 0.01450 -0.00941
Ag3 0.00797 0.00826 -0.02688
In1 0.31709 -0.01191 0.02913
In2 -0.28133 0.02732 0.00064
In3 -0.00974 -0.00579 0.01156
```

A change of one cycle is a polarisation of one electron's charge times that vector over the volume. For the strain yy the phases change by 0.00476, -0.00580, -0.00436 over 2%. Multiplying by the unstrained vectors, dividing by 320.37 Å³ and by the strain, and taking 1 e/Å² as 16.022 C/m² gives 0.081, -0.125, -0.111 C/m² along x, y and z. Here and below a 3×6 matrix has the polarisation along x, y and z as rows and the strains xx, yy, zz, yz, xz and xy as columns. With the atoms held, and averaged over the symmetry, the piezoelectric tensor e in C/m² is:

```
-0.014   0.081  -0.055  -0.058   0.026   0.048
 0.060  -0.125   0.057  -0.108  -0.076   0.097
 0.021  -0.111   0.071   0.080  -0.058  -0.092
```

Real atoms don't stay put. The strain's forces on them, Λ, shift them by Φ⁻¹Λ, where Φ is the force constants, and the Born charges turn those shifts into a polarisation. The shifts, in Å for a strain of 1, are the following for one atom of each site, along x, y and z:

| Site | xx | yy | zz | yz | xz | xy |
| --- | --- | --- | --- | --- | --- | --- |
| N1 | 0.15 -0.24 -0.43 | 0.01 -0.24 -0.93 | 0.64 0.13 -1.12 | -0.31 0.16 0.35 | 0.72 -0.52 0.68 | -0.77 0.07 0.03 |
| N2 | 0.04 0.54 0.51 | 0.50 -0.51 1.16 | -0.63 0.24 1.59 | -0.42 0.09 -0.92 | 0.32 -0.26 -1.30 | 1.71 0.32 0.34 |
| N3 | -0.38 -0.62 -0.20 | -0.65 -1.43 -0.61 | -0.70 -0.48 -0.81 | -0.53 -0.67 0.70 | -1.22 -0.01 -0.14 | -0.35 -0.14 -0.25 |
| N4 | 0.20 0.31 0.11 | 0.58 1.42 -0.01 | 0.63 -0.77 1.65 | 0.25 0.78 -0.59 | 0.31 0.14 -0.41 | 0.08 0.15 0.21 |
| O1 | 0.74 1.13 1.12 | 1.96 1.86 1.81 | -0.78 -0.73 2.71 | -0.35 1.19 -0.98 | 1.81 2.14 -1.34 | 0.89 -1.41 0.05 |
| O2 | -0.06 -0.16 -0.62 | -0.14 0.36 -0.36 | 0.11 0.42 1.27 | 0.11 -0.61 -0.26 | -1.24 0.31 -0.21 | -0.63 -0.04 0.03 |
| O3 | -0.02 0.36 0.32 | 1.20 1.54 0.65 | 0.16 -0.69 2.53 | 0.36 1.45 -0.67 | 0.26 0.10 -1.18 | 0.53 -0.35 0.58 |
| O4 | -0.19 0.17 0.98 | -0.41 0.31 0.67 | -0.25 0.29 0.98 | 0.09 -0.35 0.28 | -0.31 0.28 -0.05 | 0.36 -0.03 -0.19 |
| O5 | 0.84 -0.12 -1.55 | 1.89 -0.93 -1.68 | 1.79 0.50 -2.47 | 1.96 0.62 -1.31 | 1.72 -0.34 -0.44 | -1.50 0.23 0.94 |
| O6 | 0.64 0.15 -0.05 | 0.28 2.57 -0.46 | 1.62 -0.80 2.41 | 0.56 0.42 -0.28 | 0.21 0.11 -0.18 | -0.49 0.62 -0.09 |
| O7 | -1.87 0.51 0.08 | -3.40 -2.06 1.33 | -2.48 1.11 -0.95 | -0.07 -0.68 -0.72 | -1.35 -1.31 0.31 | 3.02 0.82 -0.01 |
| O8 | 1.33 -0.13 0.04 | 2.80 -1.36 0.04 | 1.00 0.24 3.25 | -0.52 -0.53 -1.29 | 0.69 -1.70 -3.34 | 0.91 1.76 1.30 |
| O9 | -0.44 -0.59 -0.20 | 1.19 -3.00 -0.54 | -1.16 -0.41 -0.98 | 0.22 -0.70 -0.05 | -1.83 0.10 -0.26 | -0.01 -0.38 0.11 |
| O10 | -0.36 -0.43 -0.39 | -1.69 -0.37 -1.08 | -0.40 -0.43 -1.60 | -1.41 -0.52 0.67 | -0.68 -0.34 0.64 | -0.86 0.20 -0.62 |
| O11 | -0.42 -0.94 -1.13 | -0.76 -1.49 -1.02 | -0.61 0.18 -2.24 | -0.03 -0.78 0.38 | -1.38 0.54 0.42 | 0.21 -0.24 -0.22 |
| O12 | 0.05 -1.10 0.55 | -1.16 -1.43 -0.97 | -0.51 -1.64 -0.16 | -1.08 -1.55 1.19 | 1.06 -2.03 1.08 | -0.32 0.58 -0.28 |
| O13 | 0.05 0.14 0.14 | 0.17 0.50 0.35 | 0.16 -0.37 0.63 | -0.09 0.15 -1.05 | 0.57 0.07 -0.18 | -0.07 0.38 0.32 |
| O14 | -0.35 1.13 0.71 | -0.59 1.97 0.90 | -0.31 0.91 -0.90 | -0.17 0.00 0.48 | 0.21 -0.11 0.51 | -0.23 0.10 -0.29 |
| O15 | -0.41 -0.65 -0.01 | -1.35 -1.26 -0.57 | -0.50 -0.48 0.12 | -0.37 -0.59 1.61 | -1.35 0.18 -0.67 | -0.07 -0.35 -0.31 |
| O16 | -0.38 0.53 -0.32 | -0.47 2.04 -0.05 | 0.61 1.83 -0.60 | -2.00 1.42 1.14 | -0.76 0.73 1.36 | -0.41 -0.38 -0.59 |
| Ag1 | 0.25 0.33 0.78 | -0.62 2.03 1.87 | 0.52 0.44 0.04 | 0.54 0.50 0.86 | 1.04 -0.14 1.40 | 0.37 -0.51 -0.65 |
| Ag2 | 0.35 -0.34 -0.38 | -0.21 -1.76 -0.49 | -0.61 -0.98 -2.27 | 0.40 0.33 0.11 | 0.04 0.59 0.97 | 0.61 -0.36 -0.28 |
| Ag3 | 1.17 -0.13 0.15 | 2.54 0.10 0.18 | 2.72 0.07 -1.11 | 2.95 1.21 -0.55 | 3.05 0.74 1.14 | -2.81 -0.83 0.54 |
| In1 | -0.35 -0.13 -0.34 | -0.58 1.10 2.26 | -0.34 0.47 -0.67 | -0.15 -0.21 -0.14 | -0.39 0.21 0.24 | -1.27 -0.03 -0.11 |
| In2 | -0.44 0.23 0.11 | -0.77 -0.40 -2.15 | -0.58 0.62 -2.49 | -0.05 -0.68 1.35 | -0.67 0.25 1.12 | 1.21 -0.13 -0.54 |
| In3 | -0.14 0.05 0.03 | -0.30 0.43 -0.29 | -0.08 0.33 1.20 | 0.11 -0.43 -0.32 | -0.81 0.25 -0.19 | -0.11 -0.05 -0.02 |

They add this to e, in C/m²:

```
 0.079  -0.017   0.218   0.250   0.129  -0.141
-0.039   0.176  -0.074   0.206   0.208  -0.262
 0.032   0.213  -0.598   0.083   0.487  -0.048
```

So the whole tensor is:

```
 0.065   0.063   0.164   0.191   0.156  -0.093
 0.021   0.051  -0.017   0.099   0.132  -0.165
 0.053   0.102  -0.526   0.163   0.429  -0.140
```

Its largest entry has a size of 0.53 ± 0.04 C/m². Worked out again, it changes by 0.040 with every frequency raised by 1.15%, as the tests moved the first frozen mode, with its noise added in quadrature.

The same shifts lower the elastic constants by ΛᵀΦ⁻¹Λ/V, from a mean of 260.3 GPa for C₁₁, C₂₂ and C₃₃ with the atoms held to 107.0. At zero field, in GPa, they are:

```
102.5   63.4   36.0   -6.6   -4.0    3.9
 63.4  146.8   48.2    2.7   -4.9    0.6
 36.0   48.2   71.7   -2.5  -10.3   10.5
 -6.6    2.7   -2.5   16.0    3.0   -0.9
 -4.0   -4.9  -10.3    3.0   12.2   -4.8
  3.9    0.6   10.5   -0.9   -4.8   20.5
```

The response to a stress is d = e C⁻¹, in pC/N:

```
 0.99  -1.63   5.72  10.86  13.00  -4.08
 0.60  -0.40   2.18   4.79   8.76  -7.04
 2.38   2.64  -6.03   3.85  32.47   3.54
```

Over all directions, the largest longitudinal coefficient, the charge on two faces for a force across them, is 18.6 ± 3.7 pC/N, along (0.66, 0.22, 0.71). Worked out again, it changes by 3.61 with every frequency raised by 1.15%, as the tests moved the first frozen mode, with its noise added in quadrature. The strained cells' mesh, cutoff and step weren't tested, and aren't in these error bars. In Kelvin's form, which doubles the shear constants, the lowest eigenvalue of the elastic constants is 16.7 GPa.

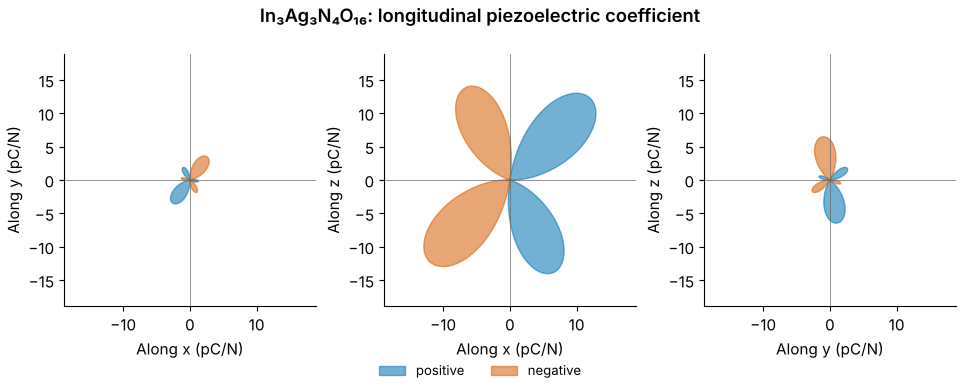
The longitudinal piezoelectric coefficient of polymorph S10 of In3Ag3N4O16 in the three Cartesian planes. The distance from the centre is its size along that direction, and the colour its sign. A plane that looks empty has almost none.

## Polarisation

The point group 1 is polar. A polarisation has a meaning only against a non-polar reference, and the nearest centrosymmetric arrangement that was found in this cell needs an atom to move by 0.66 Å, so none is given.

## Second harmonics

Third-order perturbation theory in r²SCAN gives the electrons' static second-order susceptibility, half of which is the second-harmonic tensor. In pm/V, with the harmonic's polarisation as rows and the pump's pairs xx, yy, zz, yz, xz and xy as columns, it returned the susceptibility:

```
-3.1646  -5.0387  -1.9301   1.7048  -0.8769   0.3950
 0.3950   0.8858  -2.5098   2.6067   1.7048  -5.0387
-0.8769   2.6067  -3.1889  -2.5098  -1.9301   1.7048
```

Halved and averaged over the symmetry, that is:

```
-1.582  -2.519  -0.965   0.852  -0.438   0.198
 0.198   0.443  -1.255   1.303   0.852  -2.519
-0.438   1.303  -1.594  -1.255  -0.965   0.852
```

The largest static second-harmonic coefficient is d₁₂ = -2.5194 ± 0.0011 pm/V, and the root mean square for a powder is 2.58. That error bar is the program's own estimate, and leaves out the cutoff and the relaxation's tolerance, which can matter more. These are the limits at long wavelength. The indices' dispersion, which decides whether the phases can be matched, isn't included.

The error bars are numerical, and rounded up. They leave out the functional's own error, which is usually the larger, and all effects of temperature.

These are this log's own runs. The modes and the unstrained crystal's tensors are from those of the earlier logs, whose wall times name their builds.

```
Our DFT code, r²SCAN+rVV10, the stress and forces of a strained cell: 26 atoms (P1 at rest), 10×4×4 k-points, 500 eV, 16 s (median of 12 runs) on one NVIDIA H100 GPU
```

## Limits

All values are at 0 K, for a single domain.
